# The orderings of Mg5Zn8Sn5O4F28 on framework F3

The nominal charges in Mg5Zn8Sn5O4F28 are Mg +2, Zn +2, Sn +2, O -2 and F -1. This lists ways in which its elements can be arranged on one framework, each relaxed, atoms and cell together. These energies come from a learned interatomic potential, not from DFT, and are for static structures at zero pressure.

Framework F3 was taken from state S4. In its cell of 50 atoms, Mg and Sn share sites, which gives 252 arrangements. With the shared sites taken as alike it has space group P1, and 1 symmetry operations map the cell on itself. Symmetry leaves 252 distinct ones, and all were relaxed. In 19 the atoms left the framework as they relaxed.

The mean cell, in Å and degrees: a 6.613, b 9.915, c 10.629, α 69.4, β 89.6, γ 83.8
Its other atoms, in fractional coordinates:
Zn 0.408 0.364 0.198
Zn 0.381 0.359 0.857
Zn 0.650 0.649 0.763
Zn 0.654 0.660 0.113
Zn 0.427 0.994 0.484
Zn 0.465 0.968 0.863
Zn 0.904 0.356 0.727
Zn 0.624 0.665 0.450
O 0.393 0.577 0.133
O 0.392 0.564 0.811
O 0.373 0.569 0.474
O 0.179 0.405 0.699
F 0.830 0.474 0.144
F 0.851 0.488 0.874
F 0.563 0.332 0.371
F 0.192 0.391 0.040
F 0.381 0.155 0.294
F 0.390 0.142 0.929
F 0.772 0.026 0.147
F 0.931 0.206 0.271
F 0.865 0.788 0.716
F 0.559 0.748 0.900
F 0.585 0.315 0.060
F 0.192 0.919 0.862
F 0.510 0.864 0.079
F 0.470 0.784 0.581
F 0.936 0.206 0.906
F 0.913 0.759 0.072
F 0.148 0.429 0.335
F 0.767 0.560 0.621
F 0.756 0.002 0.855
F 0.727 0.020 0.470
F 0.503 0.022 0.667
F 0.594 0.321 0.724
F 0.742 0.590 0.322
F 0.923 0.772 0.417
F 0.906 0.257 0.573
F 0.516 0.860 0.329
F 0.142 0.996 0.508
F 0.169 0.960 0.181
The shared sites:
1 0.850 0.004 0.657
2 0.952 0.980 0.341
3 0.893 0.322 0.053
4 0.252 0.645 0.945
5 0.449 0.026 0.153
6 0.865 0.360 0.360
7 0.367 0.346 0.565
8 0.221 0.645 0.277
9 0.199 0.631 0.625
10 0.969 0.977 0.997

Each line gives the elements on the shared sites in that order, the space group before relaxing if it isn't P1, the number of arrangements that symmetry makes the same as this one, the relaxed volume in Å³/atom, and the energy in meV per atom above the lowest state of Mg5Zn8Sn5O4F28 that the search found. These are the 100 lowest of the 252, in no order.

Mg Mg Mg Sn Sn Mg Mg Sn Sn Sn, ×1, 12.55, +37.6
Mg Mg Sn Sn Mg Mg Mg Sn Sn Sn, ×1, 12.58, +47.6
Sn Mg Mg Sn Sn Sn Sn Mg Mg Mg, ×1, 12.69, +60.8
Mg Sn Sn Mg Sn Mg Mg Sn Sn Mg, ×1, 13.14, +56.8
Mg Sn Mg Sn Sn Mg Mg Sn Mg Sn, ×1, 12.85, +61.6
Mg Sn Mg Sn Mg Mg Sn Sn Sn Mg, ×1, 12.54, +24.2
Mg Mg Sn Mg Mg Mg Sn Sn Sn Sn, ×1, 12.46, +51.0
Mg Mg Mg Mg Sn Mg Sn Sn Sn Sn, ×1, 13.19, +54.0
Sn Mg Mg Mg Mg Sn Sn Sn Mg Sn, ×1, 12.98, +62.1
Sn Mg Mg Sn Sn Mg Sn Mg Sn Mg, ×1, 12.70, +37.8
Sn Mg Sn Sn Mg Mg Sn Mg Sn Mg, ×1, 12.90, +34.8
Sn Mg Mg Sn Mg Mg Mg Sn Sn Sn, ×1, 12.62, +31.2
Sn Sn Sn Sn Mg Mg Sn Mg Mg Mg, ×1, 13.49, +62.1
Sn Sn Mg Sn Sn Mg Sn Mg Mg Mg, ×1, 13.05, +64.7
Mg Sn Mg Sn Mg Sn Sn Mg Sn Mg, ×1, 12.99, +38.3, left the framework
Sn Sn Mg Sn Mg Mg Mg Mg Sn Sn, ×1, 12.95, +60.3, left the framework
Mg Sn Mg Sn Mg Sn Sn Sn Mg Mg, ×1, 12.92, +48.6
Sn Mg Mg Mg Mg Mg Sn Sn Sn Sn, ×1, 13.00, +36.3
Mg Mg Mg Sn Mg Sn Sn Sn Sn Mg, ×1, 12.74, +17.5
Sn Mg Mg Sn Sn Mg Sn Sn Mg Mg, ×1, 12.86, +54.8
Sn Mg Sn Sn Mg Mg Sn Sn Mg Mg, ×1, 12.92, +53.2
Mg Mg Mg Sn Sn Sn Mg Mg Sn Sn, ×1, 12.75, +59.0
Mg Sn Mg Mg Sn Sn Sn Mg Sn Mg, ×1, 13.06, +62.0
Mg Sn Mg Sn Mg Sn Sn Mg Mg Sn, ×1, 13.19, +64.1
Sn Sn Mg Sn Mg Mg Mg Sn Sn Mg, ×1, 12.66, +35.9
Mg Mg Mg Sn Sn Sn Mg Sn Sn Mg, ×1, 12.83, +58.1
Sn Mg Sn Sn Mg Mg Sn Mg Mg Sn, ×1, 13.09, +61.7
Sn Mg Sn Mg Mg Mg Mg Sn Sn Sn, ×1, 13.16, +58.3
Sn Mg Mg Sn Sn Mg Sn Mg Mg Sn, ×1, 12.79, +60.3
Mg Mg Mg Sn Mg Sn Sn Mg Sn Sn, ×1, 12.63, +44.8
Mg Mg Sn Sn Mg Sn Mg Sn Sn Mg, ×1, 12.81, +59.1
Mg Mg Sn Mg Mg Sn Sn Sn Sn Mg, ×1, 13.41, +56.3
Mg Mg Mg Sn Mg Sn Sn Sn Mg Sn, ×1, 12.88, +50.2
Mg Mg Mg Mg Sn Sn Sn Sn Sn Mg, ×1, 12.84, +60.8
Sn Mg Sn Sn Sn Mg Mg Mg Sn Mg, ×1, 12.81, +64.9
Mg Sn Mg Mg Sn Sn Sn Sn Mg Mg, ×1, 13.18, +58.9
Sn Sn Mg Mg Mg Mg Sn Sn Sn Mg, ×1, 12.81, +47.2
Mg Sn Mg Sn Sn Sn Mg Mg Sn Mg, ×1, 12.55, +64.4
Mg Sn Mg Sn Sn Mg Mg Sn Sn Mg, ×1, 12.54, +39.9
Sn Sn Mg Mg Mg Sn Sn Mg Sn Mg, ×1, 13.09, +64.7, left the framework
Mg Sn Sn Sn Mg Mg Mg Sn Sn Mg, ×1, 12.58, +47.5
Mg Sn Mg Sn Mg Mg Sn Mg Sn Sn, ×1, 12.80, +34.4
Sn Mg Mg Sn Mg Sn Mg Sn Sn Mg, ×1, 12.54, +35.2
Mg Mg Mg Sn Mg Mg Sn Sn Sn Sn, ×1, 12.70, +25.5
Sn Mg Mg Mg Mg Sn Sn Sn Sn Mg, ×1, 13.17, +30.9
Sn Sn Mg Sn Mg Sn Mg Mg Sn Mg, ×1, 12.99, +54.2
Mg Sn Sn Mg Mg Mg Sn Sn Sn Mg, ×1, 12.74, +64.8
Mg Sn Mg Mg Sn Mg Sn Sn Sn Mg, ×1, 12.64, +48.4
Mg Sn Mg Sn Mg Mg Sn Sn Mg Sn, ×1, 12.81, +58.2
Sn Mg Sn Mg Mg Mg Sn Sn Sn Mg, ×1, 12.85, +43.2
Sn Mg Mg Mg Sn Mg Sn Sn Sn Mg, ×1, 12.95, +49.8
Sn Mg Mg Sn Mg Mg Sn Sn Mg Sn, ×1, 12.93, +49.1
Mg Sn Mg Mg Mg Sn Sn Sn Sn Mg, ×1, 13.06, +51.6
Sn Sn Sn Sn Mg Mg Mg Mg Sn Mg, ×1, 13.06, +55.6
Sn Sn Mg Mg Sn Mg Sn Mg Sn Mg, ×1, 12.93, +61.6
Mg Sn Mg Sn Mg Sn Mg Sn Sn Mg, ×1, 12.47, +38.4
Sn Mg Mg Sn Sn Mg Mg Sn Sn Mg, ×1, 12.66, +45.3
Sn Mg Sn Sn Mg Mg Mg Sn Sn Mg, ×1, 12.68, +42.5
Sn Mg Mg Sn Mg Mg Sn Mg Sn Sn, ×1, 12.73, +28.0
Mg Mg Mg Sn Sn Sn Sn Mg Mg Sn, ×1, 12.68, +62.9
Sn Mg Mg Mg Sn Sn Sn Sn Mg Mg, ×1, 13.02, +64.2
Mg Mg Mg Sn Sn Mg Sn Sn Mg Sn, ×1, 12.79, +56.3
Mg Mg Sn Sn Mg Mg Sn Sn Mg Sn, ×1, 12.91, +64.4
Sn Mg Mg Sn Sn Sn Mg Mg Sn Mg, ×1, 12.77, +57.7
Mg Sn Sn Sn Sn Mg Mg Mg Sn Mg, ×1, 12.78, +50.7
Mg Sn Mg Sn Sn Mg Sn Mg Mg Sn, ×1, 12.79, +64.9
Mg Sn Sn Sn Sn Mg Mg Sn Mg Mg, ×1, 13.02, +59.2
Sn Mg Mg Mg Sn Sn Sn Mg Sn Mg, ×1, 12.78, +53.6
Mg Mg Sn Sn Sn Mg Mg Sn Sn Mg, ×1, 12.85, +45.6
Sn Mg Mg Sn Mg Sn Sn Mg Mg Sn, ×1, 13.09, +57.5
Mg Mg Mg Sn Sn Mg Sn Mg Sn Sn, ×1, 12.96, +43.2
Mg Mg Sn Sn Mg Mg Sn Mg Sn Sn, ×1, 13.18, +56.3
Sn Mg Mg Mg Mg Sn Mg Sn Sn Sn, ×1, 13.16, +64.1
Mg Sn Mg Mg Mg Mg Sn Sn Sn Sn, ×1, 12.51, +54.9
Mg Sn Mg Sn Sn Mg Sn Sn Mg Mg, ×1, 12.88, +56.6
Mg Mg Sn Sn Mg Mg Sn Sn Sn Mg, ×1, 12.82, +39.9
Mg Mg Mg Sn Sn Mg Sn Sn Sn Mg, ×1, 12.69, +37.2
Sn Mg Mg Sn Mg Sn Sn Sn Mg Mg, ×1, 12.91, +37.6
Mg Mg Sn Sn Sn Mg Mg Mg Sn Sn, ×1, 12.66, +54.6
Mg Mg Sn Mg Sn Mg Sn Mg Sn Sn, ×1, 12.94, +58.7, left the framework
Sn Mg Mg Sn Mg Sn Sn Mg Sn Mg, ×1, 12.85, +32.7
Mg Mg Sn Sn Sn Mg Mg Sn Mg Sn, ×1, 13.13, +57.7
Sn Sn Mg Sn Mg Sn Sn Mg Mg Mg, ×1, 12.88, +58.8
Mg Sn Mg Sn Sn Mg Sn Mg Sn Mg, ×1, 12.93, +44.1
Mg Sn Sn Sn Mg Mg Sn Mg Sn Mg, ×1, 12.65, +45.4
Mg Sn Mg Sn Mg Mg Mg Sn Sn Sn, ×1, 12.41, +48.4
Sn Sn Mg Sn Mg Mg Sn Sn Mg Mg, ×1, 12.72, +41.0
Mg Mg Mg Sn Sn Sn Sn Sn Mg Mg, ×1, 12.88, +64.3
Sn Mg Mg Sn Mg Mg Sn Sn Sn Mg, ×1, 12.59, +1.9
Mg Mg Mg Mg Mg Sn Sn Sn Sn Sn, ×1, 13.03, +52.9
Sn Mg Sn Sn Mg Mg Mg Mg Sn Sn, ×1, 12.80, +60.2
Sn Mg Mg Sn Sn Mg Mg Mg Sn Sn, ×1, 12.68, +58.9
Sn Mg Sn Mg Mg Mg Sn Sn Mg Sn, ×1, 12.79, +63.1
Mg Mg Mg Sn Sn Sn Sn Mg Sn Mg, ×1, 12.66, +51.2
Mg Mg Mg Sn Mg Sn Mg Sn Sn Sn, ×1, 12.83, +55.4
Sn Mg Sn Mg Mg Mg Sn Mg Sn Sn, ×1, 13.04, +61.7
Mg Mg Sn Sn Mg Sn Sn Mg Sn Mg, ×1, 12.92, +52.7
Mg Sn Mg Mg Sn Sn Mg Sn Sn Mg, ×1, 12.90, +63.8
Mg Sn Mg Mg Mg Sn Sn Mg Sn Sn, ×1, 13.31, +62.5
Sn Sn Mg Sn Mg Mg Sn Mg Sn Mg, ×1, 12.82, +29.7

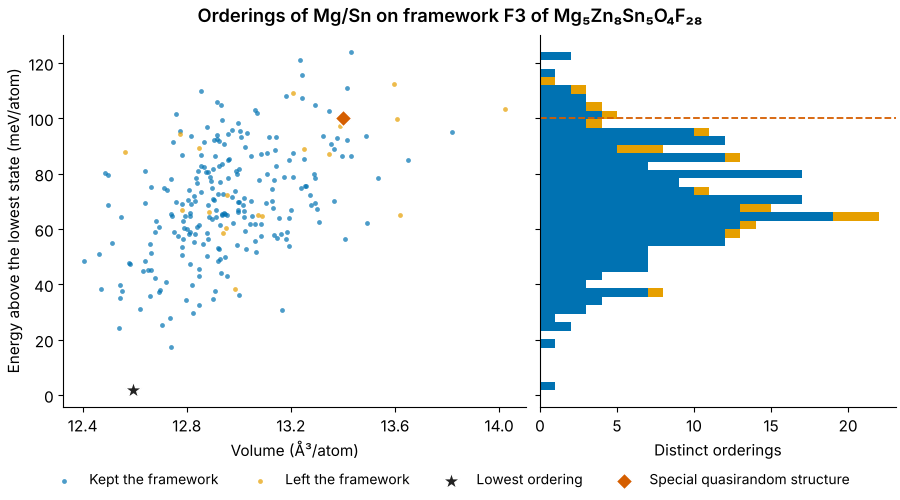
The 252 distinct orderings of Mg/Sn in the 50-atom cell of framework F3 lie from +1.9 to +124.2 meV/atom once relaxed. The special quasirandom structure lies at +100.0. The mean over all arrangements is +70.3. In 19 the atoms left the framework.
